# Growing a film: the amorphous limit and substrates: Sc5Sb2H21, polymorph S11

The nominal charges in Sc5Sb2H21 are Sc +3, Sb +3 and H -1.

Five copies of S1, of 112 atoms each, were melted in the learned potential at 2500 K, which is superheated and no melting point, and held there for 8 ps. Each liquid was relaxed as it stood, and also cooled from 1875 to 500 K at 43 K/ps and then relaxed.

To melt it, the crystal was expanded and heated in steps. The slowest element's mean square displacement in each step, as the median of the five, and then in each held liquid over its second half:
```
1200 K  0.54 Å²
1600 K  2.06 Å²
2000 K  2.20 Å²
2500 K  8.70 Å²
in the liquids: 9.0 17.6 19.7 15.1 16.7 Å²
```

Energies in meV/atom at 0 K. Strongest Bragg peak (S1 has 0.85; above 0.5 not counted as a glass). Share of the nominal anions bonded to another one.
```
melt  quench   E - E(S1)  V/V(S1)  Bragg peak  paired anions
   1  at once      +78.4     1.16        0.12           0.55
   2  at once     +109.4     1.05        0.12           0.60
   3  at once     +103.1     1.00        0.14           0.52  not fully relaxed
   4  at once     +130.2     1.13        0.09           0.55
   5  at once     +102.0     1.10        0.12           0.48
   1  cooled       +58.6     1.13        0.11           0.55
   2  cooled       +62.7     1.14        0.09           0.50
   3  cooled       +61.3     1.19        0.13           0.60
   4  cooled       +67.0     1.10        0.18           0.52
   5  cooled       +66.7     1.21        0.11           0.55
at once: 5 glasses, lowest +78.4, mean +104.6, standard deviation 18.5
cooled: 5 glasses, lowest +58.6, mean +63.3, standard deviation 3.6
```

The samples are small and were cooled in picoseconds, so a real amorphous film would lie lower, and the limit is an upper bound. The standard deviation is between melts, and leaves out the error of the potential. Only lattices were compared, with nothing calculated of the interface or of reactions at it. Matches in large cells often arise by chance. The glasses have more bonds between anions than the crystal, so they aren't quite the same compound in another arrangement.

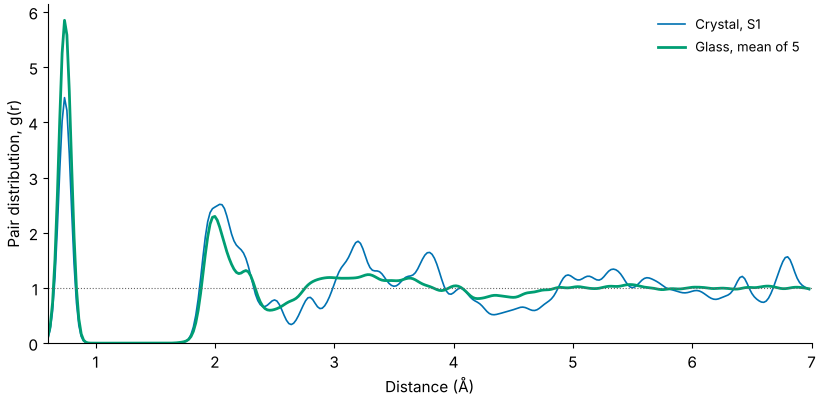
The pair distribution of all atoms in S1 and in the cooled glasses, broadened by 0.05 Å.

Each close polymorph's matches follow. Planes are indexed in the conventional cell on the first line, and a positive strain stretches the film.

```
S11: P1, a b c 5.952 6.551 16.880, angles 95.7 92.4 90.0, from DFT
substrate  face        film plane  cells, film:substrate  area (Å²)  film's strains (%)
TiO2       (1 1 0)     (0 0 1)                       1:2       38.3  -0.83 -1.07
MgF2       (1 1 0)     (0 0 1)                       1:2       39.4  +1.81 -0.81
InP        (0 0 1)     (0 1 -1)                      1:6      104.0  +2.26 -2.26
MgO        (1 1 0)     (0 1 0)                       1:8       99.2  +1.47 -2.66
Cu         (1 1 1)     (1 0 0)                      1:20      109.8  +2.80 -2.93
substrates that match: 5 of 29
```

```
S3: P1, a b c 6.473 6.858 15.408, angles 81.1 88.9 76.4, from DFT
substrate  face        film plane  cells, film:substrate  area (Å²)  film's strains (%)
CaF2       (1 1 1)     (0 0 1)                       2:7       88.8  +2.41 +0.47
Si         (1 1 1)     (0 0 1)                       2:7       89.5  +2.82 +0.88
GaP        (1 1 1)     (0 0 1)                       2:7       89.7  +2.91 +0.96
MgF2       (1 1 0)     (0 1 0)                       1:5       98.4  +0.75 -2.02
MgO        (0 0 1)     (0 1 1)                      1:12      105.2  +2.27 +0.46
Cu         (1 1 1)     (0 1 1)                      1:19      104.3  +2.92 -0.99
substrates that match: 9 of 29, the first 6 shown
```

```
S4: P1, a b c 5.957 6.588 16.080, angles 84.4 88.4 90.0, from DFT
substrate  face        film plane  cells, film:substrate  area (Å²)  film's strains (%)
TiO2       (1 1 0)     (0 0 1)                       1:2       38.3  -0.91 -1.62
MgF2       (1 1 0)     (0 0 1)                       1:2       39.4  +1.73 -1.36
MgO        (0 0 1)     (1 0 0)                      1:12      105.2  +0.91 -1.14
Cu         (1 1 1)     (1 0 0)                      1:19      104.3  +1.21 -2.23
InP        (1 1 0)     (0 1 1)                       1:4       98.0  +0.43 -2.25
GaP        (1 1 0)     (1 0 0)                       1:5      104.6  +2.09 -2.81
substrates that match: 7 of 29, the first 6 shown
```

```
S19: P1, a b c 5.947 6.528 17.625, angles 95.7 91.3 90.0, from DFT
substrate  face        film plane  cells, film:substrate  area (Å²)  film's strains (%)
TiO2       (1 1 0)     (0 0 1)                       1:2       38.3  -0.72 -0.75
MgF2       (1 1 0)     (0 0 1)                       1:2       39.4  +1.90 -0.46
GaP        (1 1 1)     (0 0 1)                       2:6       76.9  +2.04 -2.99
Cu         (1 1 1)     (0 0 1)                      2:14       76.9  +2.04 -2.99
MgO        (0 0 1)     (0 1 0)                      1:12      105.2  +1.48 -1.10
InP        (0 0 1)     (0 1 0)                       1:6      104.0  +0.89 -1.67
substrates that match: 6 of 29
```

```
S151: P1, a b c 5.686 5.714 22.237, angles 86.7 83.7 78.3, from DFT
substrate  face        film plane  cells, film:substrate  area (Å²)  film's strains (%)
LiF        (0 0 1)     (0 0 1)                       2:8       63.3  +2.21 -2.70
ZnO        (0 0 0 1)   (0 0 1)                       2:7       63.3  +2.42 -2.89
substrates that match: 2 of 29
```

```
S2: P1, a b c 5.955 6.551 16.260, angles 87.1 81.3 90.0, from DFT
substrate  face        film plane  cells, film:substrate  area (Å²)  film's strains (%)
TiO2       (1 1 0)     (0 0 1)                       1:2       38.3  -0.89 -1.07
MgF2       (1 1 0)     (0 0 1)                       1:2       39.4  +1.76 -0.80
MgO        (0 0 1)     (0 1 -1)                     1:12      105.2  +1.58 -1.56
Cu         (1 1 1)     (1 0 1)                      1:20      109.8  +1.79 +0.23
substrates that match: 4 of 29
```

```
S183: P1, a b c 5.722 5.887 20.993, angles 93.9 90.0 100.9, from DFT
substrate  face        film plane  cells, film:substrate  area (Å²)  film's strains (%)
Cu         (1 1 1)     (0 0 1)                      2:12       65.9  +2.59 -2.93
BaF2       (1 1 1)     (0 0 1)                       2:4       65.8  +2.56 -2.95
substrates that match: 2 of 29
```

```
S1: P1, a b c 6.489 6.873 14.393, angles 84.8 89.8 76.2, from DFT
substrate  face        film plane  cells, film:substrate  area (Å²)  film's strains (%)
CaF2       (1 1 1)     (0 0 1)                       2:7       88.8  +2.17 +0.33
Si         (1 1 1)     (0 0 1)                       2:7       89.5  +2.58 +0.73
GaP        (1 1 1)     (0 0 1)                       2:7       89.7  +2.67 +0.82
TiO2       (1 1 0)     (0 1 0)                       1:5       95.6  +2.53 -0.13
SrTiO3     (1 1 0)     (1 0 -1)                      1:5      107.4  +2.97 -2.41
substrates that match: 5 of 29
```

```
S7: P1, a b c 5.908 6.369 17.459, angles 83.6 80.5 89.8, from DFT
substrate  face        film plane  cells, film:substrate  area (Å²)  film's strains (%)
TiO2       (1 1 0)     (0 0 1)                       1:2       38.3  +1.78 -0.11
MgF2       (1 1 0)     (0 0 1)                       1:2       39.4  +2.62 +1.98
InP        (1 1 0)     (0 0 1)                       2:3       73.5  -0.35 -1.99
MgO        (1 1 0)     (0 0 1)                       2:6       74.4  +0.23 -1.42
LiF        (0 0 1)     (1 0 1)                      1:14      110.7  +2.20 -2.12
substrates that match: 5 of 29
```

```
S5: P1, a b c 5.901 6.380 17.347, angles 94.4 98.9 90.2, from DFT
substrate  face        film plane  cells, film:substrate  area (Å²)  film's strains (%)
TiO2       (1 1 0)     (0 0 1)                       1:2       38.3  +1.60 +0.01
MgF2       (1 1 0)     (0 0 1)                       1:2       39.4  +2.72 +1.83
InP        (1 1 0)     (0 0 1)                       2:3       73.5  -0.23 -2.14
MgO        (1 1 0)     (0 0 1)                       2:6       74.4  +0.34 -1.58
substrates that match: 4 of 29
```

```
S6: P1, a b c 3.327 13.427 13.616, angles 92.6 96.9 90.0, from DFT
substrate  face        film plane  cells, film:substrate  area (Å²)  film's strains (%)
ZnO        (0 0 0 1)   (0 1 1)                       1:7       63.3  +0.50 -2.88
Si         (1 1 1)     (0 0 1)                       2:7       89.5  +0.17 +0.04
GaP        (1 1 1)     (0 0 1)                       2:7       89.7  +0.25 +0.12
CaF2       (1 1 1)     (0 0 1)                       2:7       88.8  -0.23 -0.36
MgO        (0 0 1)     (0 0 1)                      2:10       87.6  -0.50 -1.40
KBr        (0 0 1)     (0 0 1)                       2:4       85.5  -1.75 -2.63
substrates that match: 8 of 29, the first 6 shown
```

```
S8: P1, a b c 3.309 13.607 13.776, angles 94.2 90.1 96.9, from DFT
substrate  face        film plane  cells, film:substrate  area (Å²)  film's strains (%)
ZnO        (0 0 0 1)   (0 1 1)                       1:7       63.3  -2.00 -2.41
GaP        (1 1 1)     (0 1 0)                       2:7       89.7  +0.65 -2.29
Si         (1 1 1)     (0 1 0)                       2:7       89.5  +0.56 -2.37
Cu         (1 1 1)     (0 0 1)                      2:16       87.8  +0.84 -2.58
CaF2       (1 1 1)     (0 1 0)                       2:7       88.8  +0.16 -2.77
CdTe       (1 1 0)     (0 1 0)                       2:3       90.3  +0.45 -1.44
substrates that match: 6 of 29
```

```
S377: P1, a b c 5.692 5.867 22.508, angles 88.0 83.4 80.4, from DFT
substrate  face        film plane  cells, film:substrate  area (Å²)  film's strains (%)
BaF2       (1 1 1)     (0 0 1)                       2:4       65.8  +2.02 -1.96
Cu         (1 1 1)     (0 0 1)                      2:12       65.9  +2.04 -1.94
substrates that match: 2 of 29
```

Those substrates' conventional cells, in Å, as relaxed in r²SCAN+rVV10:
```
TiO2     P4_2/mnm  4.583 4.583 2.951
MgF2     P4_2/mnm  4.595 4.595 3.030
InP      F-43m     5.887 5.887 5.887
MgO      Fm-3m     4.187 4.187 4.187
Cu       Fm-3m     3.561 3.561 3.561
CaF2     Fm-3m     5.413 5.413 5.413
Si       Fd-3m     5.434 5.434 5.434
GaP      F-43m     5.439 5.439 5.439
LiF      Fm-3m     3.977 3.977 3.977
ZnO      P6_3mc    3.231 3.231 5.201
BaF2     Fm-3m     6.166 6.166 6.166
SrTiO3   Pm-3m     3.897 3.897 3.897
KBr      Fm-3m     6.537 6.537 6.537
CdTe     F-43m     6.523 6.523 6.523
```
